# Inelastic neutron scattering: Rb3SrCaCdCl9, polymorph S1112

The nominal charges in Rb3SrCaCdCl9 are Rb +1, Sr +2, Ca +2, Cd +2 and Cl -1.

The phonons here are calculated in the learned interatomic potential that was used for the structure search.

A neutron that creates a phonon loses that phonon's energy, so the scattering at each momentum transfer Q maps the spectrum. For one mode of angular frequency ω and eigenvector e, the strength is |Σ b·exp(−Q·U·Q/2)·(Q·e)/√m|²·(n + 1)·ħ/(2ω). Σ runs over the primitive cell's N atoms, b is the natural element's coherent scattering length in pymatgen's table, U the atom's mean square displacement, m its mass and n the mode's occupation. The dynamical matrix is taken at Q with the atoms' positions in its phases, so e already holds the phase factor through which the atoms interfere. S(Q, E) is the sum of the strengths in an energy bin, averaged over the directions of Q, and divided by N and by the bin's width. Modes under 0.1 THz are left out.

## Polymorph S1112

The phonons are the learned potential's, from a supercell of 300 atoms. In each of 40 shells of Q, 0.25 1/Å thick, 100 vectors were drawn at random. The table gives S(Q, E) in thousandths of fm² per meV and atom, averaged over ranges of Q in 1/Å. Empty rows are skipped. Below the optical modes the scattering comes from few of the vectors, and is the least sure. Warming fills the low modes, but its thermal factor also weakens every one-phonon line, so the warm spectrum can lie under the cold one at high energies.

| Energy (meV) | 20 K, Q 0 to 2 | 20 K, Q 2 to 4 | 20 K, Q 4 to 6 | 20 K, Q 6 to 8 | 20 K, Q 8 to 10 | 300 K, Q 2 to 10 |
| --- | --- | --- | --- | --- | --- | --- |
| 0.0 to 1.0 | 0.6 | 36.7 | 79.3 | 209.9 | 270.1 | 452.6 |
| 1.0 to 2.0 | 22.4 | 186.0 | 457.2 | 704.1 | 910.6 | 1039.2 |
| 2.0 to 3.0 | 23.3 | 264.3 | 599.2 | 936.2 | 1336.5 | 1325.8 |
| 3.0 to 4.0 | 29.7 | 297.6 | 713.2 | 1172.3 | 1566.7 | 1273.2 |
| 4.0 to 4.9 | 28.1 | 259.0 | 604.8 | 1010.3 | 1381.1 | 957.8 |
| 4.9 to 5.9 | 25.1 | 235.5 | 549.6 | 916.2 | 1280.1 | 772.5 |
| 5.9 to 6.9 | 22.9 | 206.3 | 480.3 | 823.2 | 1144.2 | 617.6 |
| 6.9 to 7.9 | 24.0 | 182.6 | 438.4 | 741.7 | 1007.1 | 491.9 |
| 7.9 to 8.9 | 22.8 | 159.6 | 396.7 | 660.2 | 888.4 | 405.0 |
| 8.9 to 9.9 | 22.1 | 158.3 | 389.3 | 637.9 | 870.8 | 363.4 |
| 9.9 to 10.9 | 21.0 | 145.1 | 349.9 | 599.1 | 813.2 | 310.1 |
| 10.9 to 11.9 | 20.8 | 142.7 | 359.1 | 590.1 | 816.1 | 295.9 |
| 11.9 to 12.8 | 19.3 | 137.5 | 348.0 | 585.6 | 781.5 | 272.3 |
| 12.8 to 13.8 | 18.8 | 125.3 | 315.2 | 519.5 | 708.7 | 239.1 |
| 13.8 to 14.8 | 17.9 | 118.6 | 291.1 | 499.6 | 686.2 | 215.9 |
| 14.8 to 15.8 | 17.2 | 109.3 | 272.6 | 473.0 | 639.0 | 195.1 |
| 15.8 to 16.8 | 14.7 | 87.7 | 229.6 | 371.9 | 512.3 | 153.2 |
| 16.8 to 17.8 | 10.3 | 64.2 | 163.6 | 276.2 | 375.1 | 113.8 |
| 17.8 to 18.8 | 6.2 | 43.9 | 106.1 | 188.3 | 267.2 | 77.5 |
| 18.8 to 19.8 | 3.8 | 26.5 | 68.3 | 120.8 | 171.3 | 52.3 |
| 19.8 to 20.7 | 3.7 | 27.7 | 72.1 | 120.6 | 170.0 | 56.1 |
| 20.7 to 21.7 | 2.8 | 24.1 | 64.1 | 102.8 | 144.6 | 47.3 |
| 21.7 to 22.7 | 2.7 | 21.5 | 56.4 | 96.2 | 134.1 | 42.8 |
| 22.7 to 23.7 | 2.8 | 18.6 | 46.6 | 80.9 | 115.7 | 36.7 |
| 23.7 to 24.7 | 3.6 | 24.5 | 61.0 | 104.7 | 146.4 | 46.9 |
| 24.7 to 25.7 | 3.2 | 17.9 | 45.0 | 75.5 | 109.3 | 33.2 |
| 25.7 to 26.7 | 3.2 | 17.9 | 45.0 | 79.0 | 118.7 | 33.4 |
| 26.7 to 27.7 | 3.3 | 19.7 | 48.4 | 85.2 | 116.7 | 33.8 |
| 27.7 to 28.6 | 2.9 | 15.4 | 37.2 | 67.1 | 94.8 | 26.4 |
| 28.6 to 29.6 | 4.1 | 23.7 | 56.2 | 103.4 | 152.0 | 40.5 |
| 29.6 to 30.6 | 4.3 | 22.7 | 53.6 | 97.2 | 138.5 | 36.8 |
| 30.6 to 31.6 | 4.8 | 23.2 | 58.4 | 105.8 | 138.2 | 39.3 |
| 31.6 to 32.6 | 4.8 | 22.9 | 59.2 | 105.3 | 148.6 | 38.5 |
| 32.6 to 33.6 | 2.9 | 13.8 | 35.7 | 66.4 | 92.1 | 23.8 |
| 33.6 to 34.6 | 3.9 | 18.9 | 51.5 | 86.7 | 124.9 | 32.7 |
| 34.6 to 35.6 | 3.7 | 18.7 | 47.5 | 84.3 | 124.0 | 31.1 |
| 35.6 to 36.5 | 2.1 | 10.7 | 29.1 | 50.9 | 72.1 | 18.4 |
| 36.5 to 37.5 | 1.2 | 6.6 | 15.5 | 27.5 | 42.6 | 10.1 |
| 37.5 to 38.5 | 0.2 | 1.0 | 3.1 | 5.5 | 7.8 | 1.9 |

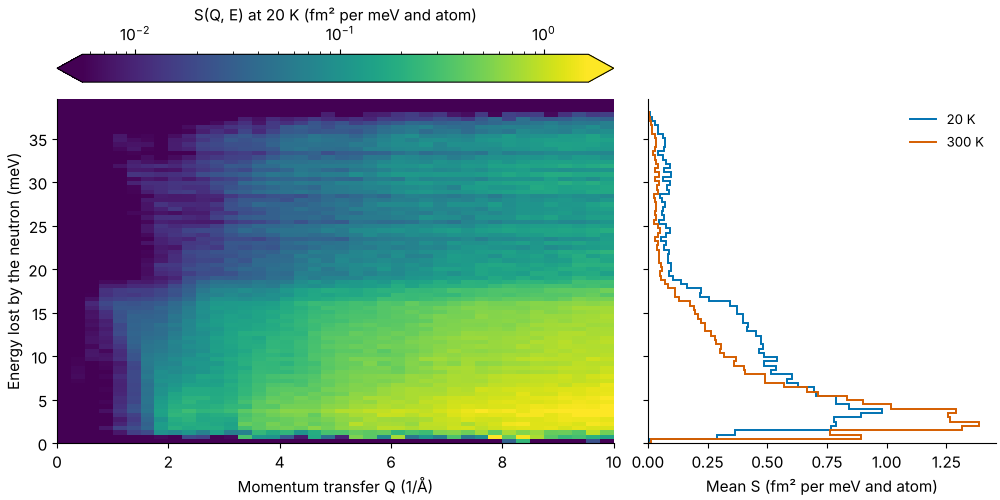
The coherent one-phonon scattering by a powder of S1112 at 20 K (left, on a logarithmic scale), and its mean over Q from 2 to 10 1/Å at two temperatures (right). The speckle comes from sampling 100 vectors in each shell of Q.

These are the peaks of the mean spectrum at 20 K. A peak is a bin, 0.49 meV wide, that stands over three combined standard errors above the dip between it and any higher one. The search starts after the first bin that lies wholly above 0.1 THz, and at most the ten highest are listed.

| Energy (meV) | THz | S (fm² per meV and atom) | Standard error of S over ten batches of directions |
| --- | --- | --- | --- |
| 3.7 | 0.90 | 0.9823 | ±0.0109 |
| 9.6 | 2.33 | 0.5399 | ±0.0061 |
| 23.0 | 5.55 | 0.0752 | ±0.0016 |
| 24.4 | 5.91 | 0.0918 | ±0.0015 |
| 25.9 | 6.27 | 0.0693 | ±0.0015 |
| 27.4 | 6.63 | 0.0714 | ±0.0016 |
| 29.9 | 7.22 | 0.0940 | ±0.0017 |
| 30.9 | 7.46 | 0.0968 | ±0.0019 |
| 31.9 | 7.70 | 0.0912 | ±0.0016 |
| 34.3 | 8.30 | 0.0734 | ±0.0013 |

## Limits

As a test, six supercells were drawn from the harmonic phonons' own distribution of displacements, with zero-point motion. This is the rms force that the harmonic constants miss in them, as a share of the whole, at the first of 100, 300 and 600 K where it passes 40%. A large share need not shift an element's mean frequency much.

| T (K) | All atoms of S1112 | Cl | Ca | Rb | Sr | Cd |
| --- | --- | --- | --- | --- | --- | --- |
| 100 | 34% | 33% | 20% | 60% | 19% | 26% |
| 300 | 78% | 76% | 30% | 92% | 32% | 37% |

The bars cover the sampling alone. Incoherent scattering, absorption, scattering by several phonons and the modes' widths are left out, as is which Q and E an instrument can reach. In S1112 78% of the rms force at 300 K isn't harmonic, so its values at that temperature and above are rough. For Rb in S1112 60% of the rms force isn't harmonic at 100 K, so that element's motion is rough from there. No separate long-range electric term is added to the phonons, so the splitting of longitudinal from transverse optical modes is missing at Γ and rough near it. Neutrons are strongly absorbed by natural Cd, and that absorption is left out. The scattering length of Cd is complex and depends on energy, and one real number is used for it.
